# Adsorption of small molecules: KAsPo3, polymorph S1

The nominal charges in KAsPo3 are K +1, As +5 and Po -2.

## Set-up

The slabs are cut from polymorph S1, as DFT relaxed it. Its indices are those of the surface energies.

The adsorption energy is E = E_both − E_slab − E_molecule, which is negative where the molecule binds. It bears on how the crystal takes to air, and on its use as a sensor or a catalyst.

The face is (001), on its best cut. It is in a slab of 60 atoms whose surface cell is 12.92 by 6.65 Å at 75.8°, with one molecule in it. The sites are searched in PET-MAD, an open machine-learned potential trained on r²SCAN, with the D3 dispersion correction added. In each try the molecule is turned at random, lowered at a random place until it touches, and relaxed together with 12 of the slab's atoms. Those over 4 Å under the top are held. Water is also started split, as OH and H. A molecule counts as split if its own bonds have changed. After each try the molecule is taken away and the face relaxed again. If that lies over 0.05 eV under the clean face, the molecule has also set off a change of the face, and E_slab is the changed face's energy. A try doesn't count if it gains over 6 eV, if it only swaps an H with the slab, or if the molecule or a piece of it ends over 4.5 Å from the slab.

## The search

PET-MAD returned −219.3113 eV for the clean slab, and the following for the molecules alone.

| Molecule | Energy (eV) | Bonds (Å) |
| --- | --- | --- |
| H₂O | −15.3019 | O–H 0.96, O–H 0.96 |
| CO₂ | −24.7570 | C–O 1.16, C–O 1.16 |
| CO | −16.0395 | O–C 1.13 |
| NH₃ | −20.7768 | N–H 1.01, N–H 1.01, N–H 1.01 |

### H₂O

The contacts are the shortest distance from each of the molecule's elements to the slab, and name the molecule's atom first. The height is its mean above the face's outermost atom.

| Started | Ended | Energy (eV) | E_slab (eV) | Adsorption energy (eV) | Its bonds (Å) | Closest contacts (Å) | Height (Å) | Face's largest move (Å) | Counts |
| --- | --- | --- | --- | --- | --- | --- | --- | --- | --- |
| whole | whole | −235.1899 | −219.3113 | −0.577 | O–H 0.96, O–H 0.97 | O–K 2.68, H–Po 2.84 | 1.38 | 0.21 | yes |
| whole | whole | −235.1880 | −219.3113 | −0.575 | O–H 0.96, O–H 0.97 | O–K 2.66, H–Po 2.93 | 1.61 | 0.14 | yes |
| whole | whole | −235.1873 | −219.3113 | −0.574 | O–H 0.96, O–H 0.97 | O–K 2.69, H–Po 2.86 | 1.38 | 0.26 | yes |
| whole | whole | −235.1811 | −219.3113 | −0.568 | O–H 0.96, O–H 0.97 | O–K 2.67, H–Po 2.95 | 1.70 | 0.14 | yes |
| whole | whole | −235.1345 | −219.3113 | −0.521 | O–H 0.96, O–H 0.97 | O–K 2.71, H–Po 2.96 | 1.50 | 0.42 | yes |
| split | whole | −235.1345 | −219.3113 | −0.521 | O–H 0.96, O–H 0.97 | O–K 2.71, H–Po 2.95 | 1.46 | 0.41 | yes |
| whole | whole | −235.1241 | −219.3113 | −0.511 | O–H 0.96, O–H 0.97 | O–K 2.71, H–Po 2.78 | 1.89 | 0.14 | yes |
| whole | whole | −235.0532 | −219.3113 | −0.440 | O–H 0.96, O–H 0.97 | O–K 2.70, H–K 3.03 | 1.95 | 0.21 | yes |
| whole | whole | −235.0528 | −219.3113 | −0.440 | O–H 0.96, O–H 0.97 | O–K 2.70, H–Po 2.94 | 2.29 | 0.40 | yes |
| whole | whole | −234.8056 | −219.3113 | −0.192 | O–H 0.96, O–H 0.97 | H–Po 2.95, O–Po 3.39 | 2.72 | 0.22 | yes |
| whole | whole | −234.8048 | −219.3113 | −0.192 | O–H 0.96, O–H 0.97 | H–Po 2.93, O–Po 3.38 | 2.82 | 0.21 | yes |
| whole | whole | −234.7991 | −219.3113 | −0.186 | O–H 0.96, O–H 0.97 | H–Po 2.95, O–Po 3.29 | 2.56 | 0.15 | yes |
| whole | whole | −234.7853 | −219.3113 | −0.172 | O–H 0.96, O–H 0.97 | H–Po 2.96, O–Po 3.34 | 2.86 | 0.10 | yes |
| whole | whole | −234.7687 | −219.3113 | −0.155 | O–H 0.96, O–H 0.97 | H–Po 2.91, O–Po 3.83 | 3.43 | 0.11 | yes |
| whole | whole | −234.7525 | −219.3113 | −0.139 | O–H 0.96, O–H 0.96 | H–Po 2.89, O–Po 3.81 | 3.35 | 0.12 | yes |
| split | split | −233.5248 | −219.3113 | 1.088 | O–H 0.97 | H–Po 1.78, O–Po 2.22 | 0.96 | 0.91 | yes |
| split | split | −233.5141 | −219.3113 | 1.099 | O–H 0.96 | H–Po 1.79, O–Po 2.24 | 1.16 | 0.96 | yes |
| split | split | −233.4620 | −219.3113 | 1.151 | O–H 0.96 | H–Po 1.75, O–Po 2.24 | 0.96 | 1.33 | yes |
| split | split | −233.4310 | −219.3113 | 1.182 | O–H 0.96 | H–Po 1.76, O–Po 2.29 | 1.27 | 0.94 | yes |
| split | split | −233.3745 | −219.3113 | 1.239 | O–H 0.96 | H–Po 1.78, O–Po 2.30 | 0.57 | 1.15 | yes, though still falling |
| split | split | −233.3339 | −219.3113 | 1.279 | O–H 0.96 | H–Po 1.76, O–Po 2.31 | 1.19 | 1.69 | yes |
| split | split | −233.2654 | −219.3113 | 1.348 | O–H 0.96 | H–Po 1.76, O–Po 2.31 | 1.39 | 1.44 | yes |
| split | split | −233.2600 | −219.3113 | 1.353 | O–H 0.97 | H–Po 1.84, O–Po 2.53 | 0.23 | 0.59 | yes |
| split | split | −233.2147 | −219.3113 | 1.399 | O–H 0.96 | H–Po 1.76, O–Po 2.25 | 1.36 | 0.72 | yes |
| split | split | −233.1840 | −219.3113 | 1.429 | O–H 0.97 | H–Po 1.80, O–Po 2.39 | −0.19 | 0.66 | yes |
| split | split | −233.1202 | −219.3113 | 1.493 | O–H 0.96 | H–Po 1.76, O–Po 2.25 | 0.99 | 0.37 | yes |
| split | split | −233.0397 | −219.3113 | 1.574 | O–H 0.96 | H–Po 1.76, O–Po 2.25 | 1.17 | 0.70 | yes |
| split | split | −232.9835 | −219.3113 | 1.630 | O–H 0.96 | H–Po 1.95, O–Po 2.20 | 1.04 | 1.23 | yes |

### CO₂

| Started | Ended | Energy (eV) | E_slab (eV) | Adsorption energy (eV) | Its bonds (Å) | Closest contacts (Å) | Height (Å) | Face's largest move (Å) | Counts |
| --- | --- | --- | --- | --- | --- | --- | --- | --- | --- |
| whole | whole | −244.4879 | −219.3113 | −0.420 | C–O 1.16, C–O 1.17 | O–K 2.88, C–Po 3.71 | 2.47 | 0.15 | yes |
| whole | whole | −244.4784 | −219.3113 | −0.410 | C–O 1.16, C–O 1.17 | O–K 2.84, C–K 3.70 | 2.52 | 0.05 | yes |
| whole | whole | −244.4776 | −219.3113 | −0.409 | C–O 1.16, C–O 1.16 | O–K 2.86, C–K 3.68 | 1.95 | 0.18 | yes |
| whole | whole | −244.4635 | −219.3113 | −0.395 | C–O 1.16, C–O 1.16 | O–K 2.84, C–K 3.73 | 2.16 | 0.12 | yes |
| whole | whole | −244.4631 | −219.3113 | −0.395 | C–O 1.16, C–O 1.17 | O–K 2.88, C–Po 3.60 | 2.52 | 0.21 | yes |
| whole | whole | −244.4623 | −219.3113 | −0.394 | C–O 1.16, C–O 1.17 | O–K 2.87, C–Po 3.66 | 2.53 | 0.20 | yes |
| whole | whole | −244.4587 | −219.3113 | −0.390 | C–O 1.16, C–O 1.16 | O–K 2.93, C–Po 3.61 | 2.58 | 0.17 | yes |
| whole | whole | −244.4545 | −219.3113 | −0.386 | C–O 1.16, C–O 1.17 | O–K 2.90, C–K 3.84 | 2.83 | 0.18 | yes |
| whole | whole | −244.4541 | −219.3113 | −0.386 | C–O 1.16, C–O 1.17 | O–K 2.85, C–Po 3.71 | 2.60 | 0.10 | yes |
| whole | whole | −244.4520 | −219.3113 | −0.384 | C–O 1.16, C–O 1.17 | O–K 2.89, C–K 3.75 | 2.65 | 0.13 | yes |
| whole | whole | −244.4455 | −219.3113 | −0.377 | C–O 1.16, C–O 1.17 | O–K 2.87, C–Po 3.66 | 2.71 | 0.11 | yes |
| whole | whole | −244.3382 | −219.3113 | −0.270 | C–O 1.16, C–O 1.16 | C–Po 3.91, O–Po 4.02 | 3.73 | 0.14 | yes |
| whole | whole | −244.3220 | −219.3113 | −0.254 | C–O 1.16, C–O 1.16 | C–Po 3.98, O–Po 4.13 | 3.87 | 0.09 | yes |
| whole | whole | −244.3016 | −219.3113 | −0.233 | C–O 1.16, C–O 1.16 | O–Po 3.79, C–Po 4.00 | 3.42 | 0.10 | yes |

### CO

| Started | Ended | Energy (eV) | E_slab (eV) | Adsorption energy (eV) | Its bonds (Å) | Closest contacts (Å) | Height (Å) | Face's largest move (Å) | Counts |
| --- | --- | --- | --- | --- | --- | --- | --- | --- | --- |
| whole | whole | −235.5271 | −219.3113 | −0.176 | O–C 1.13 | C–K 3.10, O–Po 4.02 | 2.47 | 0.10 | yes |
| whole | whole | −235.5255 | −219.3113 | −0.175 | O–C 1.13 | C–K 3.10, O–Po 4.01 | 2.52 | 0.06 | yes |
| whole | whole | −235.5236 | −219.3113 | −0.173 | O–C 1.13 | C–K 3.09, O–Po 4.04 | 2.39 | 0.11 | yes |
| whole | whole | −235.5098 | −219.3113 | −0.159 | O–C 1.13 | C–K 3.15, O–Po 4.02 | 2.53 | 0.14 | yes |
| whole | whole | −235.5069 | −219.3113 | −0.156 | O–C 1.13 | C–K 3.23, O–Po 4.14 | 2.87 | 0.27 | yes |
| whole | whole | −235.4588 | −219.3113 | −0.108 | O–C 1.13 | O–K 3.26, C–Po 3.67 | 2.42 | 0.19 | yes |
| whole | whole | −235.4506 | −219.3113 | −0.100 | O–C 1.13 | O–K 3.36, C–Po 3.69 | 2.69 | 0.17 | yes |
| whole | whole | −235.4412 | −219.3113 | −0.090 | O–C 1.13 | O–K 3.39, C–Po 3.73 | 2.00 | 0.20 | yes |
| whole | whole | −235.4361 | −219.3113 | −0.085 | O–C 1.13 | O–K 3.62, C–K 3.74 | 2.64 | 0.13 | yes |
| whole | whole | −235.4169 | −219.3113 | −0.066 | O–C 1.13 | C–Po 4.17, O–Po 4.55 | 4.16 | 0.11 | yes |
| whole | whole | −235.4164 | −219.3113 | −0.066 | O–C 1.13 | C–Po 4.38, O–Po 4.77 | 4.43 | 0.10 | yes |
| whole | whole | −235.4161 | −219.3113 | −0.065 | O–C 1.13 | C–Po 3.52, O–Po 4.00 | 2.43 | 0.19 | yes |
| whole | whole | −235.4083 | −219.3113 | −0.058 | O–C 1.13 | C–Po 3.46, O–Po 3.87 | 2.82 | 0.07 | yes |
| whole | whole | −235.4044 | −219.3113 | −0.054 | O–C 1.13 | C–Po 3.89, O–Po 4.28 | 3.53 | 0.05 | yes |

### NH₃

| Started | Ended | Energy (eV) | E_slab (eV) | Adsorption energy (eV) | Its bonds (Å) | Closest contacts (Å) | Height (Å) | Face's largest move (Å) | Counts |
| --- | --- | --- | --- | --- | --- | --- | --- | --- | --- |
| whole | whole | −240.5892 | −219.3113 | −0.501 | N–H 1.01, N–H 1.01, N–H 1.02 | N–K 2.83, H–K 3.23 | 1.92 | 0.24 | yes |
| whole | whole | −240.5875 | −219.3113 | −0.499 | N–H 1.01, N–H 1.01, N–H 1.02 | N–K 2.80, H–K 3.25 | 1.89 | 0.17 | yes |
| whole | whole | −240.5872 | −219.3113 | −0.499 | N–H 1.01, N–H 1.01, N–H 1.01 | N–K 2.80, H–K 3.22 | 1.98 | 0.12 | yes |
| whole | whole | −240.5764 | −219.3113 | −0.488 | N–H 1.01, N–H 1.01, N–H 1.01 | N–K 2.81, H–K 3.16 | 1.92 | 0.24 | yes |
| whole | whole | −240.3361 | −219.3113 | −0.248 | N–H 1.01, N–H 1.01, N–H 1.01 | H–K 2.96, N–K 3.12 | 1.97 | 0.09 | yes |
| whole | whole | −240.2897 | −219.3113 | −0.202 | N–H 1.01, N–H 1.01, N–H 1.01 | N–Po 3.13, H–Po 3.17 | 2.48 | 0.17 | yes |
| whole | whole | −240.2801 | −219.3113 | −0.192 | N–H 1.01, N–H 1.01, N–H 1.01 | H–Po 3.07, N–Po 3.13 | 2.75 | 0.13 | yes |
| whole | whole | −240.2741 | −219.3113 | −0.186 | N–H 1.01, N–H 1.01, N–H 1.01 | N–Po 3.11, H–Po 3.33 | 2.91 | 0.08 | yes |
| whole | whole | −240.2427 | −219.3113 | −0.155 | N–H 1.01, N–H 1.01, N–H 1.01 | N–Po 3.10, H–Po 3.41 | 2.72 | 0.21 | yes |
| whole | whole | −240.2242 | −219.3113 | −0.136 | N–H 1.01, N–H 1.01, N–H 1.01 | H–Po 3.16, N–Po 3.69 | 3.16 | 0.17 | yes |
| whole | whole | −240.2016 | −219.3113 | −0.113 | N–H 1.01, N–H 1.01, N–H 1.01 | H–Po 3.04, N–Po 3.80 | 3.04 | 0.13 | yes |
| whole | whole | −240.1712 | −219.3113 | −0.083 | N–H 1.01, N–H 1.01, N–H 1.01 | H–Po 3.09, N–Po 3.99 | 3.25 | 0.10 | yes |
| whole | whole | −240.1606 | −219.3113 | −0.073 | N–H 1.01, N–H 1.01, N–H 1.01 | H–Po 3.10, N–Po 4.09 | 3.82 | 0.12 | yes |
| whole | whole | −240.1558 | −219.3113 | −0.068 | N–H 1.01, N–H 1.01, N–H 1.01 | H–Po 3.08, N–Po 4.07 | 3.80 | 0.14 | yes |

For the most strongly bound try, H₂O, E = −235.1899 − (−219.3113) − (−15.3019) = −0.577 eV. The whole search took 4 minutes on a machine with 60 CPU cores.

## Result

| Molecule | PET-MAD (eV) | Closest contacts (Å) |
| --- | --- | --- |
| H₂O | −0.58 | O–K 2.68, H–Po 2.84 |
| NH₃ | −0.50 | N–K 2.83, H–K 3.23 |
| CO₂ | −0.42 | O–K 2.88, C–Po 3.71 |
| CO | −0.18 | C–K 3.10, O–Po 4.02 |
| H₂O, split | 1.09 | H–Po 1.78, O–Po 2.22 |

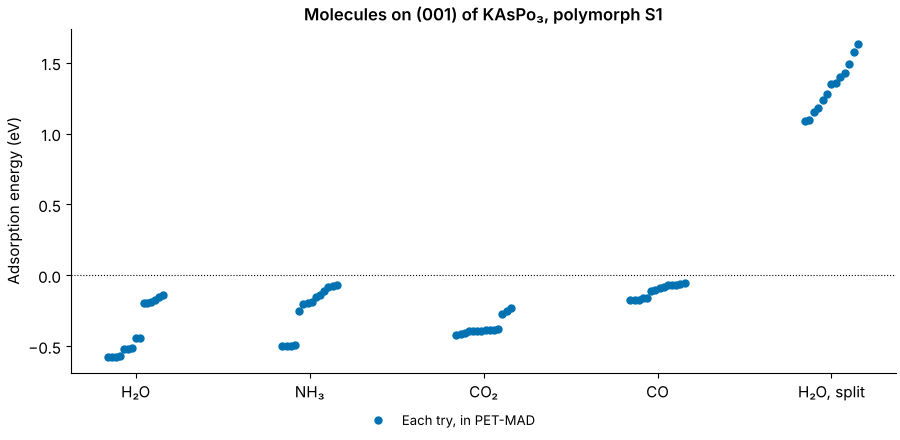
The adsorption energy at the end of each try that counts. Below zero the molecule is bound.

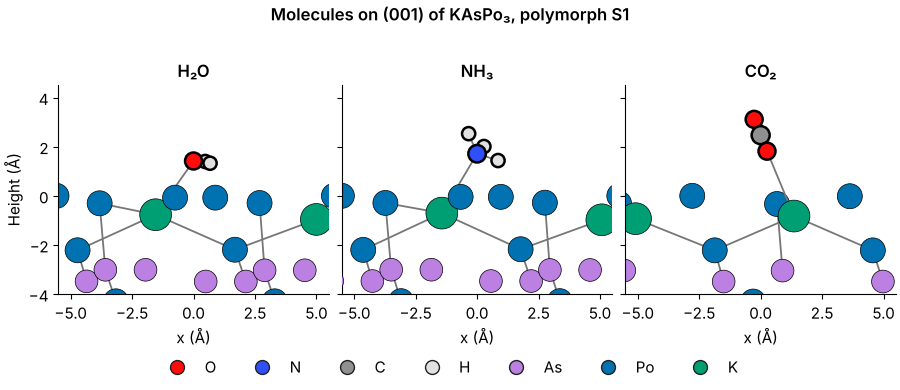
The geometries of the most strongly bound molecules in PET-MAD, seen along y, with a slice of the slab 7.2 Å deep. The molecule's atoms have heavy outlines and are drawn in front, and heights are from the face's outermost atom, which can lie outside the slice.

## Limits

These are static energies at 0 K for one molecule in each cell, with no zero-point energy or entropy. No barrier to splitting was calculated, and a search from random starts can miss the lowest site. Molecules with a spin, such as O₂, were left out, as PET-MAD has none. CO₂ was only started straight, and its lowest try stayed nearly so. Bent and bonded to the face, it might bind far more strongly. Spin–orbit coupling is left out, though it is strong in Po. No try has a value in DFT, so these have no error bar.

## Warnings and later runs

These are from the report's output for this calculation, and apply here too.

PET-MAD usually overbinds CO₂. On other faces, DFT bound it more weakly in 95% of 257 checks, by a median of 0.15 eV, or 28%.
